# Adsorption of small molecules: MgGa2Ge20, polymorph F2

MgGa2Ge20 is treated as an alloy, with no charges.

## Set-up

The slabs are cut from F2-1, the ordering of polymorph F2 that stands for the most weight at 300 K, 69%. Its indices are those of the surface energies.

The adsorption energy is E = E_both − E_slab − E_molecule, which is negative where the molecule binds. It bears on how the crystal takes to air, and on its use as a sensor or a catalyst.

The face is (001), on its best cut. It is the upper side of the (001) slab, whose other side differs and isn't searched. It is in a slab of 184 atoms whose surface cell is 8.07 by 8.07 Å at 60.0°, with one molecule in it. The sites are searched in PET-MAD, an open machine-learned potential trained on r²SCAN, with the D3 dispersion correction added. In each try the molecule is turned at random, lowered at a random place until it touches, and relaxed together with 16 of the slab's atoms. Those over 4 Å under the top are held. Water is also started split, as OH and H. A molecule counts as split if its own bonds have changed. After each try the molecule is taken away and the face relaxed again. If that lies over 0.05 eV under the clean face, the molecule has also set off a change of the face, and E_slab is the changed face's energy. A try doesn't count if it gains over 6 eV, if it only swaps an H with the slab, or if the molecule or a piece of it ends over 4.5 Å from the slab.

## The search

PET-MAD returned −896.6865 eV for the clean slab, and the following for the molecules alone.

| Molecule | Energy (eV) | Bonds (Å) |
| --- | --- | --- |
| H₂O | −15.3019 | O–H 0.96, O–H 0.96 |
| CO₂ | −24.7570 | C–O 1.16, C–O 1.16 |
| CO | −16.0395 | O–C 1.13 |
| NH₃ | −20.7768 | N–H 1.01, N–H 1.01, N–H 1.01 |

### H₂O

The contacts are the shortest distance from each of the molecule's elements to the slab, and name the molecule's atom first. The height is its mean above the face's outermost atom.

| Started | Ended | Energy (eV) | E_slab (eV) | Adsorption energy (eV) | Its bonds (Å) | Closest contacts (Å) | Height (Å) | Face's largest move (Å) | Counts |
| --- | --- | --- | --- | --- | --- | --- | --- | --- | --- |
| whole | whole | −912.5456 | −896.6865 | −0.557 | O–H 0.96, O–H 0.97 | O–Ga 2.22, H–Ga 2.62 | 2.35 | 0.14 | yes |
| whole | whole | −912.5444 | −896.6865 | −0.556 | O–H 0.97, O–H 0.97 | O–Ga 2.22, H–Ga 2.63 | 2.36 | 0.15 | yes |
| whole | whole | −912.5404 | −896.6865 | −0.552 | O–H 0.97, O–H 0.97 | O–Ga 2.23, H–Ga 2.63 | 2.34 | 0.15 | yes |
| whole | whole | −912.5390 | −896.6865 | −0.551 | O–H 0.97, O–H 0.97 | O–Ga 2.22, H–Ga 2.62 | 2.34 | 0.15 | yes |
| whole | whole | −912.5380 | −896.6865 | −0.550 | O–H 0.97, O–H 0.97 | O–Ga 2.23, H–Ga 2.63 | 2.35 | 0.15 | yes |
| whole | whole | −912.5375 | −896.6865 | −0.549 | O–H 0.96, O–H 0.96 | O–Ga 2.23, H–Ga 2.64 | 2.38 | 0.15 | yes |
| whole | whole | −912.5315 | −896.6865 | −0.543 | O–H 0.96, O–H 0.97 | O–Ga 2.23, H–Ga 2.63 | 2.35 | 0.14 | yes |
| split | split | −912.3727 | −896.6865 | −0.384 | O–H 0.96 | H–Ga 1.56, O–Ga 1.82 | 1.81 | 0.59 | yes |
| split | split | −912.3485 | −896.6865 | −0.360 | O–H 0.96 | H–Ga 1.55, O–Ga 1.82 | 1.82 | 0.60 | yes |
| split | split | −911.8677 | −896.6865 | 0.121 | O–H 0.96 | H–Ge 1.67, O–Ga 1.82 | 1.43 | 0.63 | yes |
| split | split | −911.8625 | −896.6865 | 0.126 | O–H 0.96 | H–Ge 1.67, O–Ga 1.82 | 1.43 | 0.63 | yes |
| split | split | −911.8018 | −896.6865 | 0.187 | O–H 0.96 | H–Ge 1.56, O–Ga 1.80 | 1.00 | 0.85 | yes |
| split | split | −911.7642 | −896.6865 | 0.224 | O–H 0.96 | H–Ge 1.56, O–Ga 1.81 | 1.28 | 0.82 | yes |
| split | split | −911.7443 | −896.6865 | 0.244 | O–H 0.96 | H–Ge 1.56, O–Ga 1.81 | 1.27 | 0.87 | yes |

### CO₂

| Started | Ended | Energy (eV) | E_slab (eV) | Adsorption energy (eV) | Its bonds (Å) | Closest contacts (Å) | Height (Å) | Face's largest move (Å) | Counts |
| --- | --- | --- | --- | --- | --- | --- | --- | --- | --- |
| whole | whole | −921.7541 | −896.6865 | −0.311 | C–O 1.16, C–O 1.16 | O–Ga 2.92, C–Ga 3.51 | 3.13 | 0.03 | yes |
| whole | whole | −921.7537 | −896.6865 | −0.310 | C–O 1.16, C–O 1.16 | O–Ga 2.86, C–Ga 3.45 | 3.13 | 0.04 | yes |
| whole | whole | −921.7445 | −896.6865 | −0.301 | C–O 1.16, C–O 1.16 | O–Ga 2.87, C–Ga 3.42 | 3.09 | 0.04 | yes |
| whole | whole | −921.7400 | −896.6865 | −0.296 | C–O 1.16, C–O 1.16 | O–Ga 2.81, C–Ga 3.36 | 3.16 | 0.08 | yes |
| whole | whole | −921.7086 | −896.6865 | −0.265 | C–O 1.16, C–O 1.16 | O–Ga 3.73, C–Ga 3.77 | 3.67 | 0.06 | yes |
| whole | whole | −921.7077 | −896.6865 | −0.264 | C–O 1.16, C–O 1.16 | C–Ga 3.81, O–Ga 3.82 | 3.35 | 0.03 | yes |
| whole | whole | −921.7024 | −896.6865 | −0.259 | C–O 1.16, C–O 1.16 | O–Ga 3.56, C–Ga 3.67 | 3.45 | 0.03 | yes |

### CO

| Started | Ended | Energy (eV) | E_slab (eV) | Adsorption energy (eV) | Its bonds (Å) | Closest contacts (Å) | Height (Å) | Face's largest move (Å) | Counts |
| --- | --- | --- | --- | --- | --- | --- | --- | --- | --- |
| whole | whole | −913.2518 | −896.6865 | −0.526 | O–C 1.13 | C–Ga 2.03, O–Ga 3.17 | 2.60 | 0.18 | yes |
| whole | whole | −913.2505 | −896.6865 | −0.525 | O–C 1.13 | C–Ga 2.03, O–Ga 3.17 | 2.60 | 0.18 | yes |
| whole | whole | −913.2474 | −896.6865 | −0.521 | O–C 1.13 | C–Ga 2.03, O–Ga 3.16 | 2.60 | 0.20 | yes |
| whole | whole | −913.2469 | −896.6865 | −0.521 | O–C 1.13 | C–Ga 2.03, O–Ga 3.17 | 2.60 | 0.19 | yes |
| whole | whole | −912.8629 | −896.6865 | −0.137 | O–C 1.13 | C–Ga 3.22, O–Ga 3.74 | 3.13 | 0.08 | yes, though still falling |
| whole | whole | −912.8374 | −896.6865 | −0.111 | O–C 1.13 | O–Ga 3.40, C–Ga 3.51 | 3.27 | 0.04 | yes |
| whole | whole | −912.8339 | −896.6865 | −0.108 | O–C 1.13 | C–Ga 3.83, O–Ga 3.95 | 3.38 | 0.03 | yes |

### NH₃

| Started | Ended | Energy (eV) | E_slab (eV) | Adsorption energy (eV) | Its bonds (Å) | Closest contacts (Å) | Height (Å) | Face's largest move (Å) | Counts |
| --- | --- | --- | --- | --- | --- | --- | --- | --- | --- |
| whole | whole | −918.4759 | −896.6865 | −1.013 | N–H 1.01, N–H 1.01, N–H 1.01 | N–Ga 2.13, H–Ga 2.66 | 2.40 | 0.23 | yes |
| whole | whole | −918.4756 | −896.6865 | −1.012 | N–H 1.01, N–H 1.01, N–H 1.02 | N–Ga 2.13, H–Ga 2.66 | 2.40 | 0.23 | yes |
| whole | whole | −918.4749 | −896.6865 | −1.012 | N–H 1.01, N–H 1.01, N–H 1.02 | N–Ga 2.13, H–Ga 2.66 | 2.40 | 0.24 | yes |
| whole | whole | −918.4740 | −896.6865 | −1.011 | N–H 1.01, N–H 1.01, N–H 1.02 | N–Ga 2.14, H–Ga 2.67 | 2.41 | 0.27 | yes |
| whole | whole | −918.4726 | −896.6865 | −1.009 | N–H 1.01, N–H 1.01, N–H 1.02 | N–Ga 2.13, H–Ga 2.66 | 2.41 | 0.25 | yes |
| whole | whole | −918.4342 | −896.6865 | −0.971 | N–H 1.01, N–H 1.01, N–H 1.01 | N–Ga 2.15, H–Ga 2.67 | 2.41 | 0.24 | yes |
| whole | whole | −917.6259 | −896.6865 | −0.163 | N–H 1.01, N–H 1.01, N–H 1.01 | H–Ga 3.15, N–Ge 3.56 | 3.17 | 0.07 | yes |

For the most strongly bound try, NH₃, E = −918.4759 − (−896.6865) − (−20.7768) = −1.013 eV. The whole search took 15 minutes on a machine with 60 CPU cores.

## Result

| Molecule | PET-MAD (eV) | Closest contacts (Å) |
| --- | --- | --- |
| NH₃ | −1.01 | N–Ga 2.13, H–Ga 2.66 |
| H₂O | −0.56 | O–Ga 2.22, H–Ga 2.62 |
| CO | −0.53 | C–Ga 2.03, O–Ga 3.17 |
| H₂O, split | −0.38 | H–Ga 1.56, O–Ga 1.82 |
| CO₂ | −0.31 | O–Ga 2.92, C–Ga 3.51 |

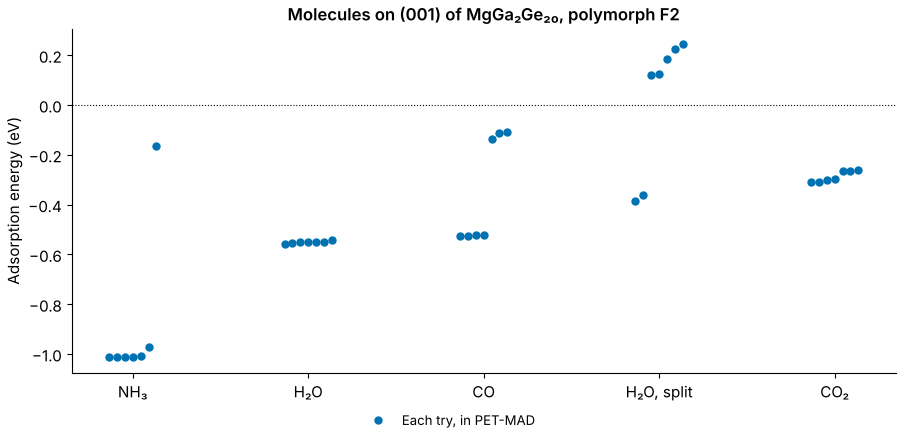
The adsorption energy at the end of each try that counts. Below zero the molecule is bound.

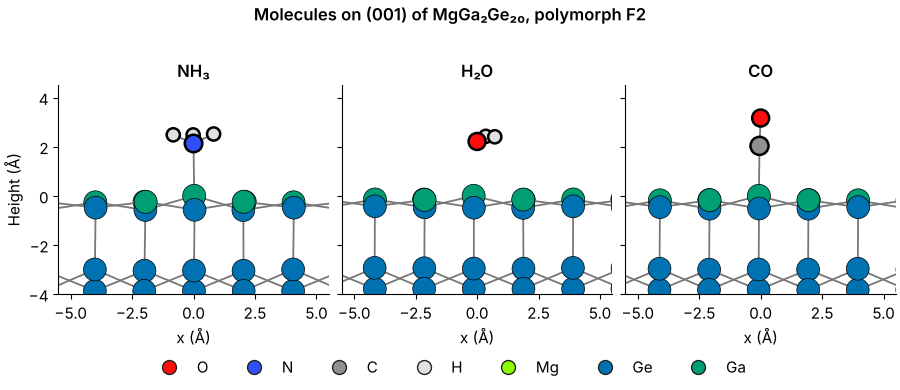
The geometries of the most strongly bound molecules in PET-MAD, seen along y, with a slice of the slab 7.2 Å deep. The molecule's atoms have heavy outlines and are drawn in front, and heights are from the face's outermost atom, which can lie outside the slice.

## Limits

These are static energies at 0 K for one molecule in each cell, with no zero-point energy or entropy. No barrier to splitting was calculated, and a search from random starts can miss the lowest site. Molecules with a spin, such as O₂, were left out, as PET-MAD has none. CO₂ was only started straight, and its lowest try stayed nearly so. Bent and bonded to the face, it might bind far more strongly. No try has a value in DFT, so these have no error bar.

## Warnings and later runs

These are from the report's output for this calculation, and apply here too.

PET-MAD usually overbinds CO₂. On other faces, DFT bound it more weakly in 95% of 257 checks, by a median of 0.15 eV, or 28%.
